# Work function: SiMo3H22, polymorph S41

The slabs' levels are VASP's, in r²SCAN+rVV10.

The nominal charges in SiMo3H22 are Si +4, Mo +6 and H -1.

## Set-up

The slabs are cut from polymorph S41, as DFT relaxed it. The slabs are those of the surface energies, with the same indices.

As it is calculated here, without spin or U, the crystal is a metal, so it has a work function and no band edges. That is the energy from the Fermi level to the vacuum just outside a face.

## The (001) face

The slab has 52 atoms in 1 repeat of the crystal, and as cut is 37.9 Å thick. No thicker one was run in DFT.

This is VASP's electrostatic energy of an electron, averaged over planes, on the slab's own zero. Each pair is a height above the slab's middle in Å and the energy in eV.

```
−25.74 3.122; −25.24 3.122; −24.74 3.122; −24.24 3.122; −23.74 3.122; −23.24 3.122; −22.74 3.122; −22.24 3.121; −21.74 3.121; −21.24 3.119; −20.74 3.115; −20.24 3.090; −19.74 2.949; −19.24 2.186; −18.74 1.483; −18.24 2.266; −17.74 2.635; −17.24 1.739; −16.74 1.646; −16.24 2.466; −15.74 1.831; −15.24 1.420; −14.74 2.445; −14.24 2.211; −13.74 1.618; −13.24 2.026; −12.74 2.071; −12.24 1.674; −11.74 2.201; −11.24 2.721; −10.74 1.896; −10.24 1.360; −9.74 1.399; −9.24 1.355; −8.74 −1.939; −8.24 −9.280; −7.74 −7.156; −7.24 −8.846; −6.74 −20.849; −6.24 −18.045; −5.74 −6.286; −5.24 −7.737; −4.74 −20.099; −4.24 −19.771; −3.74 −7.487; −3.24 −6.533; −2.74 −18.394; −2.24 −20.634; −1.74 −8.529; −1.24 −7.269; −0.74 −9.166; −0.24 −1.713; 0.26 1.425; 0.76 1.599; 1.26 0.914; 1.76 1.810; 2.26 2.841; 2.76 2.529; 3.26 0.988; 3.76 2.103; 4.26 2.605; 4.76 1.220; 5.26 1.657; 5.76 2.684; 6.26 1.968; 6.76 1.206; 7.26 2.474; 7.76 2.429; 8.26 1.656; 8.76 1.983; 9.26 2.768; 9.76 2.332; 10.26 1.249; 10.76 2.192; 11.26 2.574; 11.76 1.169; 12.26 1.788; 12.76 2.752; 13.26 2.143; 13.76 0.923; 14.26 2.476; 14.76 2.626; 15.26 1.128; 15.76 1.767; 16.26 2.654; 16.76 1.697; 17.26 1.225; 17.76 2.642; 18.26 2.496; 18.76 0.891; 19.26 2.116; 19.76 2.952; 20.26 3.098; 20.76 3.120; 21.26 3.123; 21.76 3.122; 22.26 3.122; 22.76 3.121; 23.26 3.120; 23.76 3.120; 24.26 3.119; 24.76 3.119; 25.26 3.119; 25.76 3.119
```

The vacuum level, read 1.5 Å from the cell's edge, is 3.122 eV below the slab and 3.119 above it. It changes by 0.001 eV over the next 0.7 Å inward.

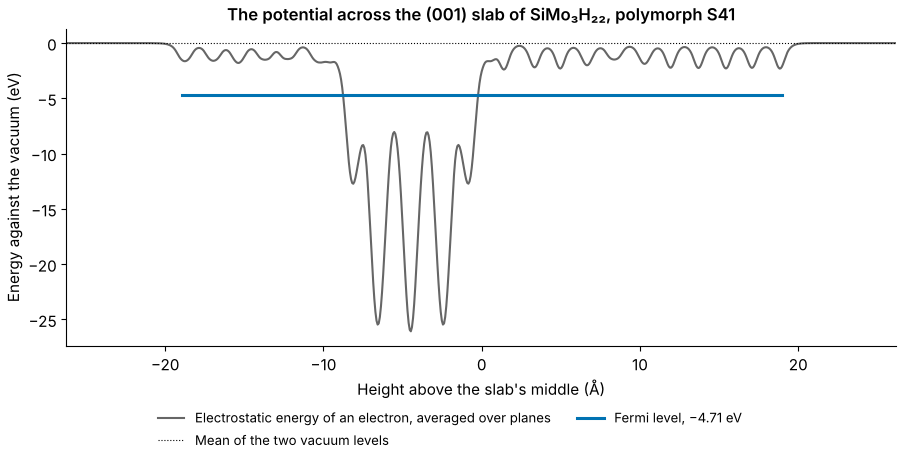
The potential across the (001) slab in r²SCAN+rVV10, with its Fermi level.

```
 E-fermi :  -1.5886     XC(G=0):  -5.1750     alpha+bet : -3.9241
```

The slab's Fermi level is −1.589 eV, so its work function is 4.71 and 4.71 eV below and above.

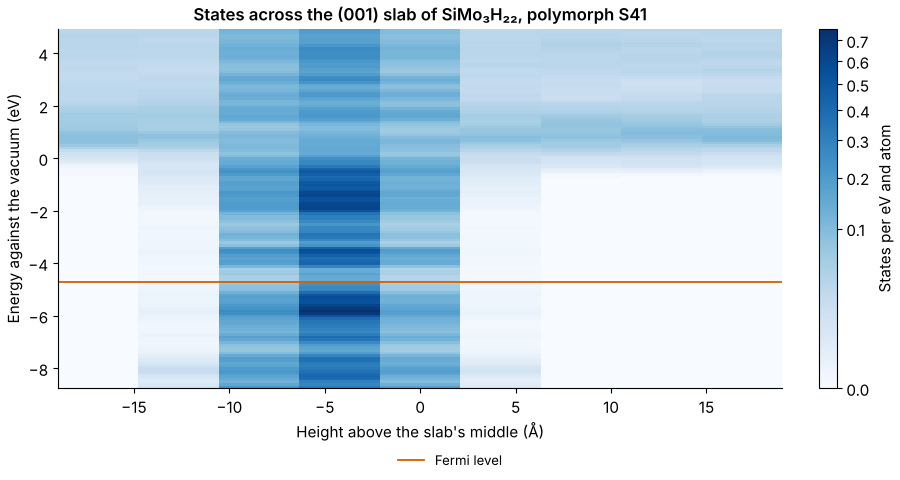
The density of states in slices across the (001) slab in r²SCAN+rVV10, counting only what lies within the atoms' spheres, with each atom shared between its two nearest slices. It comes from a 8×8×1 mesh with each level broadened by a Gaussian of 0.1 eV, so edges are blurred and a wide band can show false dips. The colour scale is stretched at its low end, so that faint states show.

To test the mesh, the starting geometry of (001) is run on 8×8×1 and on 11×11×1. The Fermi level and the planar averages, on each in turn:

```
 E-fermi :  -1.5886     XC(G=0):  -5.1750     alpha+bet : -3.9241

−24.74 3.122; −23.24 3.122; −21.74 3.121; −20.24 3.090; −18.74 1.483; −17.24 1.739; −15.74 1.831; −14.24 2.211; −12.74 2.071; −11.24 2.721; −9.74 1.399; −8.24 −9.280; −6.74 −20.849; −5.24 −7.737; −3.74 −7.487; −2.24 −20.634; −0.74 −9.166; 0.76 1.599; 2.26 2.841; 3.76 2.103; 5.26 1.657; 6.76 1.206; 8.26 1.656; 9.76 2.332; 11.26 2.574; 12.76 2.752; 14.26 2.476; 15.76 1.767; 17.26 1.225; 18.76 0.891; 20.26 3.098; 21.76 3.122; 23.26 3.120; 24.76 3.119

 E-fermi :  -1.5913     XC(G=0):  -5.1751     alpha+bet : -3.9241

−24.74 3.123; −23.24 3.123; −21.74 3.122; −20.24 3.091; −18.74 1.484; −17.24 1.739; −15.74 1.831; −14.24 2.212; −12.74 2.072; −11.24 2.722; −9.74 1.400; −8.24 −9.278; −6.74 −20.858; −5.24 −7.739; −3.74 −7.489; −2.24 −20.643; −0.74 −9.165; 0.76 1.600; 2.26 2.842; 3.76 2.104; 5.26 1.657; 6.76 1.206; 8.26 1.657; 9.76 2.332; 11.26 2.575; 12.76 2.753; 14.26 2.477; 15.76 1.768; 17.26 1.226; 18.76 0.891; 20.26 3.098; 21.76 3.123; 23.26 3.120; 24.76 3.119
```

The work function is 3.120 − (−1.589) = 4.709 eV on the first, and 3.121 − (−1.591) = 4.712 on the second.

## Result and limits

In r²SCAN+rVV10 the work function is 4.71 and 4.71 eV on the two sides of (001). On (001) a finer mesh changes it by 0.00 eV. Where a face was relaxed in DFT, its error bar adds that to its last step's change in quadrature, and leaves out the slab's thickness and the functional. The faces are clean and in vacuum. Water, adsorbates or another termination add dipoles, which would move these levels. Spin–orbit coupling is left out.
